# Infrared spectrum and reflectivity: HfMo3F22, polymorph S2

The nominal charges in HfMo3F22 are Hf +4, Mo +6 and F -1.

## The lines

A vibration absorbs infrared light if it moves charge. Its dipole p is the sum over the atoms of the Born charge times the mass-weighted eigenvector over the root of the mass. The modes are from r²SCAN+rVV10 and the Born charges from r²SCAN, both in our DFT code. A line's strength, averaged over directions, is 974.88 |p|² in km/mol of cells, with p in e/√amu. For the strongest, at 693 cm⁻¹ (Au), that is 974.88 × 3.25431 = 3172.6 km/mol, or 1586.3 for each of the cell's 2 formula units.

| cm⁻¹ | µm | Symmetry | Strength (km/mol per formula unit) | Share of all (%) | Share along x, y, z (%) | Kinetic energy and motion |
| --- | --- | --- | --- | --- | --- | --- |
| 29.8 | 335.2 | Au | 2.56 | 0.0 | 76 3 21 | Hf 53%, F 34% |
| 33.4 | 299.0 | Au | 0.741 | 0.0 | 5 93 2 | F 43%, Hf 29%, Mo 27% |
| 38.0 | 263.0 | Au | 0.765 | 0.0 | 71 2 27 | F 55%, Mo 38% |
| 40.8 | 245.4 | Au | 0.318 | 0.0 | 94 2 4 | F 55%, Mo 41% |
| 43.1 | 231.9 | Au | 0.413 | 0.0 | 13 1 86 | F 42%, Hf 36%, Mo 22% |
| 47.4 | 211.0 | Au | 0.280 | 0.0 | 0 82 17 | F 57%, Mo 39% |
| 56.6 | 176.6 | Au | 1.21 | 0.0 | 29 71 0 | F 52%, Mo 33% |
| 60.3 | 165.9 | Au | 0.951 | 0.0 | 58 21 21 | F 67%, Mo 27% |
| 63.2 | 158.3 | Au | 1.83 | 0.0 | 95 5 0 | F 71%, Mo 24% |
| 65.8 | 151.9 | Au | 1.19 | 0.0 | 66 24 10 | F 62%, Mo 35% |
| 78.3 | 127.8 | Au | 1.33 | 0.0 | 96 0 3 | F 94% |
| 80.1 | 124.9 | Au | 0.653 | 0.0 | 79 17 4 | F 96% |
| 83.0 | 120.5 | Au | 1.15 | 0.0 | 91 3 5 | F 98% |
| 84.8 | 117.9 | Au | 0.977 | 0.0 | 54 25 21 | F 98% |
| 87.1 | 114.8 | Au | 4.57 | 0.1 | 96 3 1 | F 98% |
| 89.6 | 111.6 | Au | 0.622 | 0.0 | 86 10 4 | F 97% |
| 93.6 | 106.9 | Au | 0.475 | 0.0 | 88 1 12 | F 96% |
| 94.7 | 105.6 | Au | 1.65 | 0.0 | 86 0 14 | F 96% |
| 117.9 | 84.8 | Au | 1.87 | 0.0 | 4 15 81 | F 100% |
| 122.7 | 81.5 | Au | 1.99 | 0.0 | 3 86 10 | F 97% |
| 132.5 | 75.5 | Au | 6.03 | 0.1 | 0 89 11 | F 99% |
| 135.1 | 74.0 | Au | 16.0 | 0.2 | 100 0 0 | F 98% |
| 137.8 | 72.6 | Au | 1.99 | 0.0 | 81 0 18 | F 99% |
| 141.3 | 70.8 | Au | 0.110 | 0.0 | 49 20 31 | F 99% |
| 143.8 | 69.5 | Au | 1.34 | 0.0 | 60 1 39 | F 99% |
| 149.3 | 67.0 | Au | 4.93 | 0.1 | 0 74 25 | F 99% |
| 150.2 | 66.6 | Au | 20.3 | 0.3 | 25 23 52 | F 98% |
| 152.3 | 65.6 | Au | 32.7 | 0.5 | 54 2 43 | F 96% |
| 159.5 | 62.7 | Au | 0.871 | 0.0 | 65 35 0 | F 100% |
| 164.3 | 60.9 | Au | 1.57 | 0.0 | 3 83 14 | F 100% |
| 181.1 | 55.2 | Au | 111 | 1.6 | 75 3 21 | F 86% |
| 197.8 | 50.6 | Au | 94.2 | 1.3 | 0 85 15 | F 90% |
| 235.6 | 42.4 | Au | 211 | 3.0 | 95 2 3 | F 71%, Mo 29% |
| 239.0 | 41.8 | Au | 157 | 2.2 | 1 65 34 | F 73%, Mo 27% |
| 239.7 | 41.7 | Au | 180 | 2.6 | 19 53 28 | F 73%, Mo 27% |
| 241.0 | 41.5 | Au | 48.7 | 0.7 | 21 34 45 | F 73%, Mo 26% |
| 245.5 | 40.7 | Au | 69.9 | 1.0 | 13 1 86 | F 76%, Mo 24% |
| 252.5 | 39.6 | Au | 7.06 | 0.1 | 37 39 24 | F 78%, Mo 22% |
| 254.6 | 39.3 | Au | 25.3 | 0.4 | 1 93 5 | F 79%, Mo 21% |
| 256.6 | 39.0 | Au | 7.76 | 0.1 | 39 6 55 | F 78%, Mo 21% |
| 266.2 | 37.6 | Au | 0.738 | 0.0 | 0 43 57 | F 79%, Mo 21% |
| 278.6 | 35.9 | Au | 7.35 | 0.1 | 0 86 14 | F 97% |
| 297.5 | 33.6 | Au | 52.7 | 0.7 | 71 3 26 | F 97%; stretches Hf–F |
| 303.9 | 32.9 | Au | 6.08 | 0.1 | 83 0 17 | F 100% |
| 305.8 | 32.7 | Au | 0.981 | 0.0 | 16 71 13 | F 100% |
| 306.0 | 32.7 | Au | 2.13 | 0.0 | 73 6 21 | F 100% |
| 308.4 | 32.4 | Au | 3.63 | 0.1 | 24 75 0 | F 100% |
| 309.3 | 32.3 | Au | 3.25 | 0.0 | 3 97 0 | F 100% |
| 311.1 | 32.1 | Au | 1.46 | 0.0 | 36 4 60 | F 100% |
| 312.5 | 32.0 | Au | 1.75 | 0.0 | 46 19 35 | F 100% |
| 313.5 | 31.9 | Au | 1.94 | 0.0 | 79 15 7 | F 100% |
| 315.1 | 31.7 | Au | 1.66 | 0.0 | 16 61 24 | F 100% |
| 344.9 | 29.0 | Au | 76.7 | 1.1 | 0 87 13 | F 93%; stretches Hf–F |
| 458.9 | 21.8 | Au | 299 | 4.3 | 79 3 18 | F 85%, Hf 15%; stretches Hf–F |
| 527.0 | 19.0 | Au | 236 | 3.3 | 0 86 14 | F 94%; stretches Hf–F |
| 635.8 | 15.7 | Au | 7.79 | 0.1 | 90 2 8 | F 98%; stretches Mo–F |
| 641.6 | 15.6 | Au | 0.345 | 0.0 | 20 76 4 | F 100%; stretches Mo–F |
| 642.7 | 15.6 | Au | 3.89 | 0.1 | 0 52 48 | F 100%; stretches Mo–F |
| 644.1 | 15.5 | Au | 3.50 | 0.0 | 11 72 17 | F 100%; stretches Mo–F |
| 646.7 | 15.5 | Au | 20.7 | 0.3 | 26 55 20 | F 99%; stretches Mo–F |
| 652.7 | 15.3 | Au | 22.6 | 0.3 | 3 16 81 | F 99%; stretches Mo–F |
| 656.4 | 15.2 | Au | 415 | 5.9 | 27 8 65 | F 90%; stretches Hf–F |
| 672.4 | 14.9 | Au | 191 | 2.7 | 0 79 20 | F 96%; stretches Hf–F |
| 692.5 | 14.4 | Au | 1586 | 22.5 | 88 12 0 | F 75%, Mo 25%; stretches Mo–F |
| 693.6 | 14.4 | Au | 1394 | 19.8 | 15 78 7 | F 75%, Mo 25%; stretches Mo–F |
| 697.5 | 14.3 | Au | 293 | 4.2 | 1 14 85 | F 75%, Mo 25%; stretches Mo–F |
| 700.7 | 14.3 | Au | 301 | 4.3 | 9 49 42 | F 74%, Mo 25%; stretches Mo–F |
| 701.7 | 14.3 | Au | 93.1 | 1.3 | 75 10 16 | F 75%, Mo 25%; stretches Mo–F |
| 710.1 | 14.1 | Au | 762 | 10.8 | 1 5 94 | F 74%, Mo 26%; stretches Mo–F |
| 731.7 | 13.7 | Au | 22.5 | 0.3 | 0 0 99 | F 97%; stretches Mo–F |
| 734.7 | 13.6 | Au | 5.18 | 0.1 | 2 69 29 | F 100%; stretches Mo–F |
| 734.9 | 13.6 | Au | 2.12 | 0.0 | 1 52 47 | F 100%; stretches Mo–F |
| 744.6 | 13.4 | Au | 129 | 1.8 | 1 55 44 | F 75%, Mo 24%; stretches Mo–F |
| 754.8 | 13.2 | Au | 61.3 | 0.9 | 1 1 98 | F 72%, Mo 27%; stretches Mo–F |
| 770.8 | 13.0 | Au | 4.89 | 0.1 | 4 2 95 | F 71%, Mo 29%; stretches Mo–F |

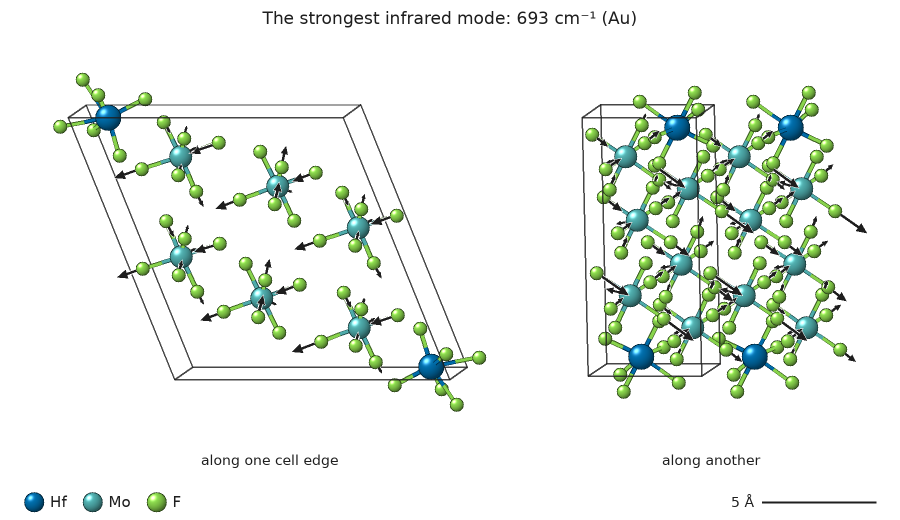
The strongest infrared mode of polymorph S2 of HfMo3F22, at 693 cm⁻¹ (Au). Its kinetic energy and motion: F 75%, Mo 25%; stretches Mo–F. The arrows give the atoms' displacements, much enlarged and seen along two edges of the cell. Those under 15% of the largest are left out.

## The spectrum

A line's oscillator tensor is S(αβ) = 4π(e²/4πε₀) p(α) p(β)/V, with e²/4πε₀ = 14.400 eV Å and V = 707.15 Å³, times 521.47² to put it in cm⁻². With ε∞, from the permittivity's run, in the last row:

| cm⁻¹ | S xx | yy | zz | yz | xz | xy |
| --- | --- | --- | --- | --- | --- | --- |
| 29.8 | 280 | 10 | 77 | 28 | 146 | 53 |
| 33.4 | 5 | 99 | 2 | -15 | -3 | 22 |
| 38.0 | 78 | 2 | 29 | -7 | 48 | -12 |
| 40.8 | 42 | 1 | 2 | 1 | 9 | 7 |
| 43.1 | 8 | 1 | 50 | -6 | -20 | 2 |
| 47.4 | 0 | 33 | 7 | -15 | 1 | -2 |
| 56.6 | 49 | 123 | 0 | -2 | 1 | -78 |
| 60.3 | 78 | 29 | 29 | -29 | -47 | 47 |
| 63.2 | 248 | 14 | 0 | -2 | -9 | 58 |
| 65.8 | 112 | 41 | 16 | -26 | 43 | -68 |
| 78.3 | 183 | 1 | 6 | 2 | -32 | -13 |
| 80.1 | 74 | 16 | 4 | 8 | 16 | 34 |
| 83.0 | 150 | 5 | 9 | 7 | 37 | 29 |
| 84.8 | 75 | 35 | 29 | -32 | 47 | -51 |
| 87.1 | 624 | 21 | 8 | 13 | 70 | 114 |
| 89.6 | 76 | 9 | 3 | 6 | 16 | 26 |
| 93.6 | 59 | 0 | 8 | -2 | 22 | -5 |
| 94.7 | 203 | 0 | 34 | 0 | 82 | 1 |
| 117.9 | 11 | 40 | 217 | 93 | 48 | 21 |
| 122.7 | 10 | 245 | 29 | -84 | -17 | 49 |
| 132.5 | 1 | 768 | 92 | -266 | 11 | -32 |
| 135.1 | 2274 | 6 | 5 | 5 | 102 | 118 |
| 137.8 | 231 | 1 | 52 | -8 | -109 | 16 |
| 141.3 | 8 | 3 | 5 | -4 | -6 | 5 |
| 143.8 | 114 | 2 | 75 | 12 | 92 | 15 |
| 149.3 | 2 | 523 | 179 | -306 | 19 | -33 |
| 150.2 | 722 | 669 | 1503 | 1003 | 1042 | 695 |
| 152.3 | 2534 | 115 | 2022 | 483 | 2264 | 541 |
| 159.5 | 81 | 43 | 0 | 4 | -5 | -59 |
| 164.3 | 7 | 186 | 31 | -76 | 15 | -36 |
| 181.1 | 11952 | 512 | 3377 | 1315 | -6353 | -2473 |
| 197.8 | 2 | 11410 | 2032 | -4815 | 57 | -136 |
| 235.6 | 28706 | 583 | 808 | 687 | 4817 | 4093 |
| 239.0 | 130 | 14678 | 7675 | -10614 | -1000 | 1383 |
| 239.7 | 4816 | 13598 | 7234 | 9918 | -5902 | -8092 |
| 241.0 | 1433 | 2357 | 3161 | -2730 | -2128 | 1838 |
| 245.5 | 1285 | 62 | 8625 | 729 | 3329 | 281 |
| 252.5 | 370 | 397 | 240 | 309 | 298 | 384 |
| 254.6 | 38 | 3369 | 198 | -816 | 87 | -359 |
| 256.6 | 429 | 65 | 615 | -200 | -513 | 167 |
| 266.2 | 0 | 45 | 60 | -52 | 3 | -2 |
| 278.6 | 0 | 899 | 150 | -367 | 2 | -5 |
| 297.5 | 5331 | 223 | 1965 | 662 | -3236 | -1091 |
| 303.9 | 723 | 2 | 144 | 16 | -323 | -35 |
| 305.8 | 22 | 99 | 19 | -43 | 20 | -47 |
| 306.0 | 223 | 18 | 63 | 33 | -119 | -63 |
| 308.4 | 127 | 390 | 2 | -26 | 15 | -222 |
| 309.3 | 16 | 448 | 0 | 3 | 1 | 84 |
| 311.1 | 75 | 9 | 124 | -33 | 97 | -26 |
| 312.5 | 116 | 46 | 87 | -64 | -101 | 73 |
| 313.5 | 217 | 40 | 19 | -28 | -64 | 94 |
| 315.1 | 37 | 143 | 56 | -90 | 46 | -73 |
| 344.9 | 0 | 9488 | 1464 | -3728 | -1 | 3 |
| 458.9 | 33854 | 1163 | 7719 | 2996 | 16165 | 6274 |
| 527.0 | 0 | 29050 | 4598 | -11557 | -27 | 69 |
| 635.8 | 1002 | 18 | 92 | 41 | 303 | 135 |
| 641.6 | 10 | 37 | 2 | 9 | -5 | -19 |
| 642.7 | 0 | 291 | 265 | -277 | -7 | 8 |
| 644.1 | 53 | 361 | 86 | -177 | -67 | 138 |
| 646.7 | 761 | 1614 | 581 | 968 | -665 | -1108 |
| 652.7 | 104 | 525 | 2604 | 1169 | -520 | -234 |
| 656.4 | 15809 | 4697 | 38720 | 13486 | -24741 | -8617 |
| 672.4 | 60 | 21624 | 5575 | -10979 | -579 | 1140 |
| 692.5 | 199631 | 26806 | 12 | 556 | -1517 | -73152 |
| 693.6 | 29112 | 155268 | 14563 | -47552 | -20591 | 67233 |
| 697.5 | 583 | 5854 | 35361 | -14388 | 4541 | -1848 |
| 700.7 | 3880 | 21028 | 18118 | 19518 | 8384 | 9032 |
| 701.7 | 9916 | 1279 | 2098 | -1638 | 4561 | -3562 |
| 710.1 | 1160 | 5529 | 102098 | 23760 | 10882 | 2532 |
| 731.7 | 1 | 16 | 3198 | 225 | -40 | -3 |
| 734.7 | 16 | 508 | 215 | 331 | -58 | -89 |
| 734.9 | 2 | 158 | 143 | -150 | -19 | 20 |
| 744.6 | 145 | 10167 | 8077 | 9062 | 1082 | 1213 |
| 754.8 | 100 | 57 | 8592 | -700 | 925 | -75 |
| 770.8 | 25 | 12 | 661 | 89 | -128 | -17 |
| ε∞ | 2.408 | 2.396 | 2.327 | -0.033 | -0.016 | -0.007 |

Each line is a damped oscillator, which adds S/(ω₀² − ω² − iγω) to ε∞. A harmonic calculation gives no γ, so for drawing and tabulating the curves it is set to 3 cm⁻¹ plus 2% of ω₀, which is a setting and not a result. The peaks' heights rest on that, and their areas don't. With the complex index N = √ε, the reflectivity at normal incidence is |(N − 1)/(N + 1)|² and the absorption coefficient is 4πω Im N, with ω in cm⁻¹. Where a line is strong enough for its longitudinal frequency to lie well above it compared with the damping, the real part of the permittivity along its polarisation is negative over much of the range between the two, so light of that polarisation is strongly reflected there (a reststrahlen band), with a peak reflectivity that depends on the assumed damping. The permittivity has off-diagonal entries, which mix the polarisations, so these curves from its diagonal are approximate.

| cm⁻¹ | ε xx (real, imaginary) | ε yy (real, imaginary) | ε zz (real, imaginary) | Reflectivity along x, y, z (%) | Mean absorption (cm⁻¹) |
| --- | --- | --- | --- | --- | --- |
| 10 | 5.29, 0.02 | 4.39, 0.01 | 3.93, 0.01 | 15.5 12.5 10.9 | 0.376 |
| 20 | 5.55, 0.10 | 4.46, 0.02 | 4.01, 0.03 | 16.3 12.8 11.2 | 2.94 |
| 30 | 4.91, 2.64 | 4.69, 0.29 | 3.86, 0.73 | 17.9 13.6 11.1 | 104 |
| 40 | 4.51, 0.62 | 4.21, 0.10 | 3.78, 0.23 | 13.2 11.9 10.3 | 38.5 |
| 50 | 4.96, 0.14 | 4.34, 0.14 | 3.70, 0.06 | 14.5 12.3 10.0 | 17.1 |
| 60 | 5.43, 0.77 | 4.12, 0.31 | 3.83, 0.14 | 16.2 11.6 10.5 | 69.7 |
| 70 | 4.76, 0.32 | 4.18, 0.08 | 3.84, 0.04 | 13.8 11.8 10.5 | 30.1 |
| 80 | 5.22, 0.95 | 4.37, 0.11 | 3.95, 0.07 | 15.8 12.5 10.9 | 84.6 |
| 90 | 3.97, 1.07 | 4.35, 0.10 | 3.97, 0.08 | 12.0 12.4 11.0 | 117 |
| 100 | 4.37, 0.24 | 4.52, 0.05 | 4.04, 0.06 | 12.5 13.0 11.3 | 36.0 |
| 110 | 4.96, 0.15 | 4.72, 0.08 | 4.24, 0.09 | 14.5 13.6 12.0 | 34.0 |
| 120 | 5.51, 0.24 | 5.01, 0.33 | 4.17, 0.31 | 16.2 14.7 11.8 | 100 |
| 130 | 6.67, 0.90 | 5.21, 0.72 | 4.55, 0.22 | 19.8 15.5 13.1 | 209 |
| 140 | 4.58, 1.31 | 4.77, 0.33 | 5.02, 0.43 | 14.3 13.9 14.8 | 279 |
| 150 | 6.19, 2.86 | 4.76, 1.50 | 5.27, 3.34 | 21.0 15.1 20.3 | 1002 |
| 160 | 4.50, 0.87 | 4.76, 0.37 | 3.16, 0.59 | 13.4 13.9 8.3 | 303 |
| 170 | 6.56, 1.02 | 5.27, 0.31 | 4.27, 0.42 | 19.6 15.5 12.2 | 261 |
| 180 | 7.35, 9.10 | 6.14, 0.80 | 4.82, 2.69 | 34.6 18.3 17.8 | 1681 |
| 190 | 1.52, 1.40 | 7.72, 1.58 | 3.62, 0.71 | 6.7 22.8 10.2 | 789 |
| 200 | 3.64, 0.55 | 1.28, 6.01 | 3.18, 1.27 | 10.0 29.9 9.8 | 1722 |
| 210 | 5.05, 0.58 | 3.54, 0.94 | 4.13, 0.40 | 14.9 10.3 11.7 | 418 |
| 220 | 7.00, 1.16 | 5.61, 0.90 | 5.25, 0.58 | 20.8 16.9 15.6 | 491 |
| 230 | 11.53, 5.67 | 8.84, 2.69 | 7.46, 1.87 | 33.0 26.0 22.4 | 1540 |
| 240 | -4.53, 10.51 | 0.80, 16.12 | 3.83, 11.06 | 54.0 49.3 39.0 | 7620 |
| 250 | -2.15, 2.05 | -1.51, 2.93 | -2.35, 3.40 | 51.2 38.9 46.2 | 5182 |
| 260 | -0.18, 0.79 | -0.78, 1.31 | -0.22, 0.93 | 23.6 34.8 23.5 | 2771 |
| 270 | 1.03, 0.39 | 0.77, 0.52 | 0.96, 0.38 | 0.9 2.3 0.9 | 746 |
| 280 | 1.84, 0.34 | 1.30, 0.59 | 1.58, 0.29 | 2.6 1.9 1.6 | 577 |
| 290 | 2.69, 0.70 | 1.82, 0.26 | 2.11, 0.33 | 6.7 2.4 3.7 | 514 |
| 300 | 1.35, 1.84 | 2.22, 0.30 | 1.75, 0.71 | 9.8 4.1 3.4 | 1315 |
| 310 | 1.43, 0.61 | 2.35, 0.50 | 1.95, 0.27 | 2.2 4.9 2.9 | 660 |
| 320 | 1.80, 0.23 | 2.58, 0.26 | 2.14, 0.13 | 2.3 5.5 3.6 | 284 |
| 330 | 2.14, 0.13 | 3.10, 0.36 | 2.37, 0.11 | 3.6 7.8 4.5 | 250 |
| 340 | 2.37, 0.09 | 3.81, 1.47 | 2.59, 0.27 | 4.5 12.3 5.6 | 691 |
| 350 | 2.55, 0.08 | 1.15, 1.39 | 2.26, 0.25 | 5.3 7.2 4.2 | 999 |
| 360 | 2.70, 0.07 | 1.83, 0.32 | 2.44, 0.08 | 5.9 2.5 4.8 | 250 |
| 370 | 2.85, 0.07 | 2.21, 0.15 | 2.56, 0.06 | 6.5 3.9 5.3 | 138 |
| 380 | 2.99, 0.08 | 2.44, 0.10 | 2.66, 0.05 | 7.1 4.8 5.8 | 108 |
| 390 | 3.13, 0.08 | 2.61, 0.08 | 2.74, 0.05 | 7.7 5.5 6.1 | 101 |
| 400 | 3.29, 0.10 | 2.74, 0.07 | 2.83, 0.05 | 8.4 6.1 6.5 | 104 |
| 410 | 3.48, 0.13 | 2.85, 0.06 | 2.91, 0.05 | 9.1 6.6 6.8 | 118 |
| 420 | 3.72, 0.18 | 2.96, 0.06 | 3.01, 0.06 | 10.1 7.0 7.2 | 147 |
| 430 | 4.08, 0.29 | 3.07, 0.07 | 3.13, 0.09 | 11.5 7.5 7.7 | 212 |
| 440 | 4.69, 0.60 | 3.19, 0.08 | 3.30, 0.16 | 13.8 8.0 8.4 | 383 |
| 450 | 5.80, 1.97 | 3.33, 0.14 | 3.60, 0.48 | 18.7 8.6 9.8 | 1066 |
| 460 | 1.97, 5.90 | 3.31, 0.28 | 2.77, 1.38 | 28.2 8.6 8.9 | 3734 |
| 470 | 0.54, 1.44 | 3.40, 0.15 | 2.48, 0.36 | 11.0 8.8 5.2 | 1697 |
| 480 | 1.54, 0.51 | 3.59, 0.14 | 2.76, 0.16 | 2.1 9.6 6.2 | 576 |
| 490 | 2.07, 0.27 | 3.81, 0.19 | 2.94, 0.11 | 3.4 10.4 7.0 | 355 |
| 500 | 2.40, 0.18 | 4.13, 0.30 | 3.10, 0.11 | 4.7 11.7 7.6 | 339 |
| 510 | 2.64, 0.14 | 4.65, 0.62 | 3.26, 0.15 | 5.7 13.7 8.3 | 488 |
| 520 | 2.83, 0.12 | 5.36, 2.05 | 3.45, 0.38 | 6.5 17.7 9.2 | 1249 |
| 530 | 2.99, 0.11 | 1.87, 3.44 | 2.98, 0.60 | 7.2 18.2 7.6 | 2701 |
| 540 | 3.14, 0.11 | 1.83, 0.93 | 3.05, 0.21 | 7.8 4.6 7.4 | 962 |
| 550 | 3.29, 0.11 | 2.49, 0.40 | 3.23, 0.13 | 8.4 5.3 8.2 | 450 |
| 560 | 3.45, 0.12 | 2.90, 0.26 | 3.39, 0.12 | 9.0 6.9 8.8 | 328 |
| 570 | 3.61, 0.13 | 3.20, 0.21 | 3.54, 0.12 | 9.7 8.1 9.4 | 299 |
| 580 | 3.79, 0.15 | 3.46, 0.19 | 3.70, 0.14 | 10.4 9.1 10.0 | 308 |
| 590 | 4.00, 0.18 | 3.71, 0.20 | 3.88, 0.16 | 11.1 10.1 10.7 | 342 |
| 600 | 4.24, 0.22 | 3.98, 0.23 | 4.09, 0.20 | 12.0 11.1 11.5 | 401 |
| 610 | 4.54, 0.28 | 4.28, 0.27 | 4.36, 0.26 | 13.1 12.2 12.5 | 497 |
| 620 | 4.93, 0.38 | 4.65, 0.35 | 4.72, 0.37 | 14.4 13.5 13.7 | 655 |
| 630 | 5.43, 0.59 | 5.13, 0.50 | 5.23, 0.59 | 16.1 15.1 15.5 | 958 |
| 640 | 6.03, 0.94 | 5.75, 0.82 | 5.97, 1.15 | 18.1 17.2 18.1 | 1601 |
| 650 | 6.82, 1.80 | 6.38, 1.39 | 6.59, 2.97 | 20.9 19.4 22.0 | 3209 |
| 660 | 6.61, 2.57 | 7.13, 2.12 | 3.82, 3.91 | 21.4 22.0 20.0 | 4952 |
| 670 | 8.28, 2.89 | 8.21, 3.96 | 4.26, 2.38 | 25.2 26.4 15.8 | 4845 |
| 680 | 11.25, 6.40 | 9.14, 5.95 | 5.58, 2.50 | 33.4 30.6 19.1 | 6773 |
| 690 | 8.03, 18.41 | 8.16, 14.86 | 7.23, 5.03 | 47.5 43.4 26.8 | 15723 |
| 700 | -7.50, 12.35 | -5.55, 12.39 | 4.61, 8.97 | 61.1 56.9 34.3 | 23633 |
| 710 | -6.24, 4.45 | -5.49, 4.82 | -0.66, 10.55 | 67.4 62.7 44.4 | 22416 |
| 720 | -3.91, 1.97 | -3.44, 2.16 | -3.89, 4.64 | 69.5 63.9 54.4 | 18711 |
| 730 | -2.43, 1.09 | -1.90, 1.34 | -2.15, 2.26 | 68.7 56.6 49.4 | 14289 |
| 740 | -1.50, 0.69 | -1.06, 1.32 | -1.08, 1.72 | 65.4 41.1 37.5 | 11393 |
| 750 | -0.87, 0.48 | -1.08, 1.03 | -0.83, 1.55 | 59.8 46.8 33.9 | 10172 |
| 760 | -0.41, 0.35 | -0.63, 0.53 | -0.81, 1.05 | 50.3 49.0 39.3 | 8192 |
| 770 | -0.06, 0.27 | -0.20, 0.34 | -0.38, 0.56 | 32.5 37.9 36.7 | 5414 |
| 780 | 0.21, 0.21 | 0.13, 0.25 | 0.00, 0.35 | 12.6 17.5 23.4 | 2928 |
| 790 | 0.43, 0.17 | 0.37, 0.19 | 0.31, 0.24 | 4.5 6.0 8.2 | 1585 |
| 800 | 0.61, 0.14 | 0.57, 0.15 | 0.54, 0.18 | 1.7 2.1 2.6 | 1033 |
| 810 | 0.76, 0.12 | 0.73, 0.12 | 0.72, 0.14 | 0.6 0.7 0.8 | 754 |
| 820 | 0.89, 0.10 | 0.87, 0.10 | 0.87, 0.12 | 0.2 0.2 0.2 | 585 |
| 830 | 1.00, 0.08 | 0.98, 0.09 | 0.99, 0.10 | 0.0 0.1 0.1 | 473 |
| 840 | 1.09, 0.07 | 1.08, 0.08 | 1.09, 0.08 | 0.1 0.1 0.1 | 393 |
| 850 | 1.18, 0.06 | 1.17, 0.07 | 1.18, 0.07 | 0.2 0.2 0.2 | 333 |
| 860 | 1.25, 0.06 | 1.24, 0.06 | 1.26, 0.06 | 0.3 0.3 0.4 | 287 |
| 870 | 1.32, 0.05 | 1.31, 0.05 | 1.33, 0.05 | 0.5 0.5 0.5 | 251 |
| 880 | 1.38, 0.05 | 1.37, 0.05 | 1.39, 0.05 | 0.6 0.6 0.7 | 222 |
| 890 | 1.43, 0.04 | 1.43, 0.04 | 1.44, 0.04 | 0.8 0.8 0.8 | 198 |
| 900 | 1.48, 0.04 | 1.48, 0.04 | 1.49, 0.04 | 1.0 0.9 1.0 | 178 |

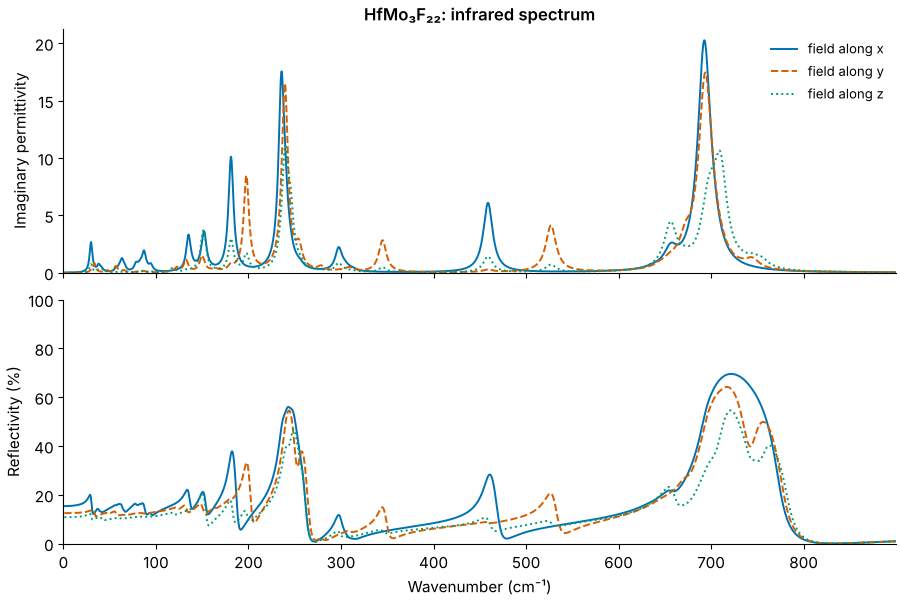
The imaginary permittivity (top) and the reflectivity at normal incidence (bottom) of polymorph S2 of HfMo3F22, for light polarised along each Cartesian axis. Each line has an assumed width of 3 cm⁻¹ plus 2% of its frequency.

Without damping, the widest bands of negative permittivity are 693–754 cm⁻¹ along x; 745–777 cm⁻¹ along y; 710–731 cm⁻¹ along z. The widest bands were found on a grid that stops at some weak modes' narrow breaks and steps over others; with no break under 0.5 cm⁻¹ ending one, the widest is 701–740 cm⁻¹ along y; only bands with an end that moves by over 3% are named, and only for this ordering.

## Error bars

The whole strength is 7037 ± 2 km/mol per formula unit. Worked out again, it changes by 1.2 with the Born charges raised by the program's estimate of their error. With the field's response in HSE06 instead it is 7419 km/mol per formula unit, which the error bar leaves out.

The error bars are numerical, and rounded up. They leave out the functional's own error, which is usually the larger, and all effects of temperature.

## Limits

Widths are assumed. Overtones, combinations, free carriers and the shifts that a powder's grains cause are left out.
